# The statistical mechanics of CrGaS3O12

The nominal charges in CrGaS3O12 are Cr +3, Ga +3, S +6 and O -2. This works out the orderings within each of its polymorphs, which polymorph is lowest at each temperature, and whether it would split into other compounds. These energies come from a learned interatomic potential, not from DFT, and are for static structures at zero pressure. Heights are in meV per atom above the lowest state that the search found. A structure is given by its space group, its conventional cell in Å and degrees, and one atom of each site, with its Wyckoff position and fractional coordinates. Wave vectors and meshes refer to the primitive cell that was calculated, which isn't always the one printed. An atom's neighbours are those within 1.2 times the distance of its nearest, with each distance scaled by the two atoms' covalent radii, and any within the sum of those radii.

## Exchanges

The energy in eV to exchange two atoms and relax, from the cheapest to the dearest exchange tried:
In S1, in a cell of 34 atoms: S with Cr, 6.73 to 6.99; S with Ga, 7.60 to 8.50; Cr with Ga, 0.03.
In S7, in a cell of 34 atoms: S with Cr, 5.95 to 7.11; S with Ga, 6.96 to 10.74; Cr with Ga, 0.00 to 0.42.
In S10, in a cell of 34 atoms: S with Cr, 5.96; S with Ga, 7.58 to 7.62; Cr with Ga, 0.02 to 0.05.

## Framework F1

Framework F1 was taken from state S1. In its cell of 34 atoms, Cr and Ga share sites, which gives 6 arrangements. With the shared sites taken as alike it has space group R-3, and 6 symmetry operations map the cell on itself. Symmetry leaves 4 distinct ones, and all were relaxed.

At 300 K, kT = 0.02585 eV. For F1, the 4 largest terms g exp(−ΔE/kT), with ΔE in eV for the cell of 34 atoms above its lowest ordering, and g the number of arrangements that an ordering stands for:
1 × exp(−0.0000/0.02585) = 1
2 × exp(−0.0264/0.02585) = 0.7198
2 × exp(−0.0267/0.02585) = 0.7114
1 × exp(−0.0481/0.02585) = 0.1553
Z = 2.586, so F = −kT ln Z = -0.0246 eV for the cell, or -0.72 meV/atom. The mean ΔE is 0.0176 eV, so S = ln Z + ⟨ΔE⟩/kT = 0.950 + 0.681 = 1.631 k for the cell, against ln 6 = 1.792 k for a random arrangement.

At 900 K, kT = 0.07756 eV. For F1, the 4 largest terms g exp(−ΔE/kT), with ΔE in eV for the cell of 34 atoms above its lowest ordering, and g the number of arrangements that an ordering stands for:
2 × exp(−0.0264/0.07756) = 1.423
2 × exp(−0.0267/0.07756) = 1.417
1 × exp(−0.0000/0.07756) = 1
1 × exp(−0.0481/0.07756) = 0.5375
Z = 4.377, so F = −kT ln Z = -0.1145 eV for the cell, or -3.37 meV/atom. The mean ΔE is 0.0231 eV, so S = ln Z + ⟨ΔE⟩/kT = 1.476 + 0.298 = 1.775 k for the cell, against ln 6 = 1.792 k for a random arrangement.

The lowest ordering of F1:
R-3; a 8.064, b 8.064, c 21.895, α 90.0, β 90.0, γ 120.0
Cr 6c 0.333 0.667 0.015
Ga 6c 0.667 0.333 0.190
S 18f 0.376 0.331 0.083
O 18f 0.197 0.992 0.192
O 18f 0.246 0.808 0.266
O 18f 0.793 0.962 0.090
O 18f 0.754 0.193 0.035
Cr has 6 O at 1.95–1.97 Å; Ga has 6 O at 1.94 Å; S has 4 O at 1.46–1.47 Å.
Volume 12.09 Å³/atom. Energy 0.0 meV/atom.

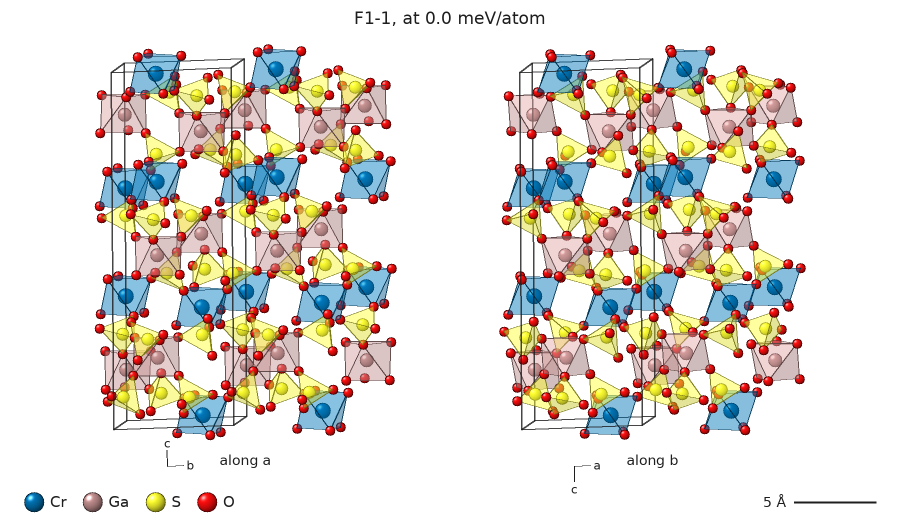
F1-1, at 0.0 meV/atom, seen along a (left) and along b (right), with its conventional cell outlined. Polyhedra are drawn round Cr, Ga and S.

The special quasirandom structure of F1, relaxed:
R3; a 8.058, b 8.058, c 21.906, α 90.0, β 90.0, γ 120.0
Cr 3a 0.667 0.333 0.682
Cr 3a 0.333 0.667 0.810
Ga 3a 0.000 0.000 0.856
Ga 3a 0.667 0.333 0.984
S 9b 0.002 0.712 0.749
S 9b 0.626 0.669 0.917
O 9b 0.342 0.875 0.859
O 9b 0.526 0.107 0.933
O 9b 0.372 0.497 0.755
O 9b 0.140 0.226 0.701
O 9b 0.959 0.167 0.910
O 9b 0.562 0.753 0.965
O 9b 0.803 0.008 0.807
O 9b 0.807 0.563 0.733
Cr has 6 O at 1.95–1.97 Å; Ga has 6 O at 1.94 Å; S has 4 O at 1.46–1.47 Å.
Volume 12.08 Å³/atom. Energy +0.8 meV/atom.

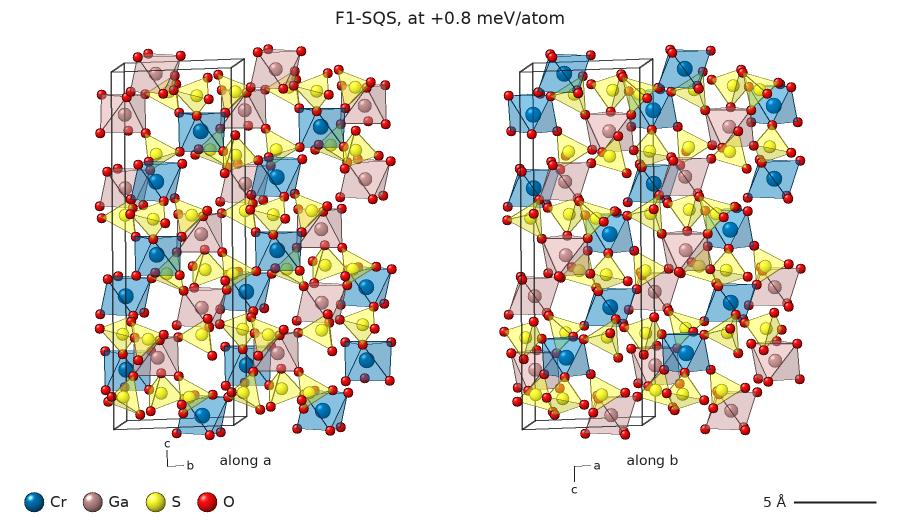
F1-SQS, at +0.8 meV/atom, seen along a (left) and along b (right), with its conventional cell outlined. Polyhedra are drawn round Cr, Ga and S.

## Framework F2

Framework F2 was taken from state S7. In its cell of 34 atoms, Cr and Ga share sites, which gives 6 arrangements. With the shared sites taken as alike it has space group P1, and 1 symmetry operations map the cell on itself. Symmetry leaves 6 distinct ones, and all were relaxed.

At 300 K, kT = 0.02585 eV. For F2, the 6 largest terms g exp(−ΔE/kT), with ΔE in eV for the cell of 34 atoms above its lowest ordering, and g the number of arrangements that an ordering stands for:
1 × exp(−0.0000/0.02585) = 1
1 × exp(−0.0018/0.02585) = 0.9314
1 × exp(−0.0185/0.02585) = 0.489
1 × exp(−0.4003/0.02585) = 1.886e-07
1 × exp(−0.4141/0.02585) = 1.104e-07
1 × exp(−0.4241/0.02585) = 7.492e-08
Z = 2.42, so F = −kT ln Z = -0.0229 eV for the cell, or -0.67 meV/atom. The mean ΔE is 0.0044 eV, so S = ln Z + ⟨ΔE⟩/kT = 0.884 + 0.172 = 1.056 k for the cell, against ln 6 = 1.792 k for a random arrangement.

At 900 K, kT = 0.07756 eV. For F2, the 6 largest terms g exp(−ΔE/kT), with ΔE in eV for the cell of 34 atoms above its lowest ordering, and g the number of arrangements that an ordering stands for:
1 × exp(−0.0000/0.07756) = 1
1 × exp(−0.0018/0.07756) = 0.9766
1 × exp(−0.0185/0.07756) = 0.7878
1 × exp(−0.4003/0.07756) = 0.005735
1 × exp(−0.4141/0.07756) = 0.004798
1 × exp(−0.4241/0.07756) = 0.004216
Z = 2.779, so F = −kT ln Z = -0.0793 eV for the cell, or -2.33 meV/atom. The mean ΔE is 0.0081 eV, so S = ln Z + ⟨ΔE⟩/kT = 1.022 + 0.104 = 1.126 k for the cell, against ln 6 = 1.792 k for a random arrangement.

The lowest ordering of F2:
P1; a 7.929, b 8.079, c 8.610, α 117.3, β 90.5, γ 119.0
Cr 0.533 0.054 0.569
Cr 0.334 0.641 0.954
Ga 0.045 0.075 0.064
Ga 0.829 0.628 0.438
S 0.533 0.473 0.661
S 0.714 0.125 0.243
S 0.438 0.560 0.262
S 0.219 0.838 0.746
S 0.122 0.816 0.233
S 0.934 0.132 0.753
O 0.847 0.042 0.190
O 0.544 0.326 0.714
O 0.224 0.382 0.210
O 0.427 0.972 0.747
O 0.693 0.145 0.418
O 0.541 0.652 0.831
O 0.483 0.752 0.437
O 0.171 0.992 0.878
O 0.891 0.078 0.897
O 0.285 0.950 0.402
O 0.134 0.956 0.164
O 0.802 0.203 0.731
O 0.731 0.586 0.627
O 0.516 0.969 0.103
O 0.895 0.939 0.581
O 0.139 0.637 0.093
O 0.146 0.312 0.808
O 0.926 0.714 0.263
O 0.194 0.676 0.793
O 0.564 0.481 0.280
O 0.804 0.343 0.265
O 0.363 0.363 0.512
O 0.086 0.714 0.561
O 0.476 0.615 0.121
Cr has 6 O at 1.92–1.98 Å; Ga has 5 or 6 O at 1.86–2.00 Å; S has 4 O at 1.42–1.50 Å.
Volume 12.04 Å³/atom. Energy +27.7 meV/atom.

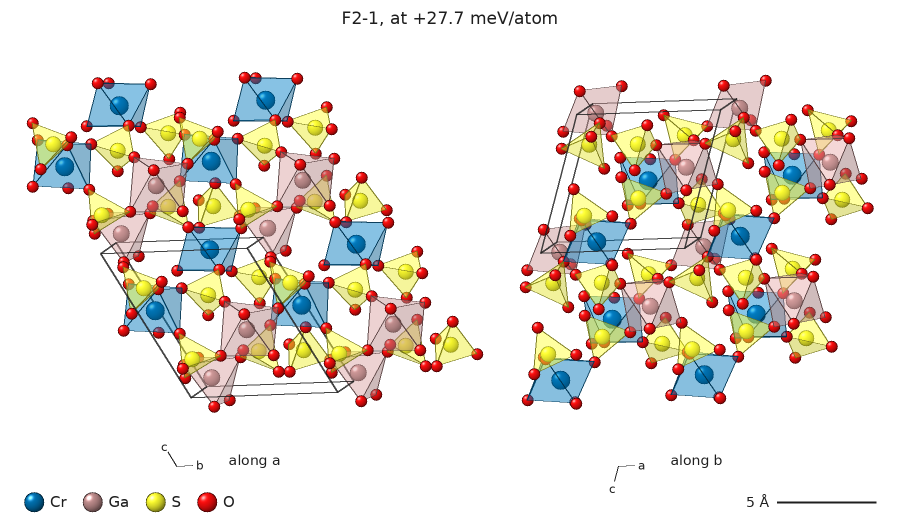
F2-1, at +27.7 meV/atom, seen along a (left) and along b (right), with its conventional cell outlined. Polyhedra are drawn round Cr, Ga and S.

The special quasirandom structure of F2, relaxed:
P1; a 7.930, b 8.080, c 8.610, α 117.3, β 90.5, γ 119.0
Cr 0.534 0.054 0.569
Cr 0.335 0.642 0.954
Ga 0.046 0.075 0.064
Ga 0.829 0.628 0.439
S 0.534 0.473 0.661
S 0.715 0.125 0.244
S 0.439 0.560 0.263
S 0.220 0.838 0.747
S 0.123 0.816 0.234
S 0.935 0.132 0.753
O 0.848 0.043 0.191
O 0.545 0.326 0.715
O 0.225 0.383 0.210
O 0.427 0.972 0.748
O 0.694 0.145 0.419
O 0.542 0.652 0.831
O 0.484 0.752 0.438
O 0.171 0.992 0.878
O 0.892 0.078 0.897
O 0.285 0.950 0.402
O 0.135 0.956 0.165
O 0.803 0.203 0.732
O 0.732 0.586 0.627
O 0.517 0.969 0.104
O 0.896 0.939 0.581
O 0.140 0.637 0.093
O 0.147 0.312 0.809
O 0.927 0.714 0.264
O 0.195 0.677 0.793
O 0.564 0.481 0.280
O 0.805 0.343 0.265
O 0.364 0.363 0.512
O 0.087 0.714 0.562
O 0.477 0.615 0.121
Cr has 6 O at 1.92–1.98 Å; Ga has 5 or 6 O at 1.86–2.00 Å; S has 4 O at 1.42–1.50 Å.
Volume 12.04 Å³/atom. Energy +27.7 meV/atom.

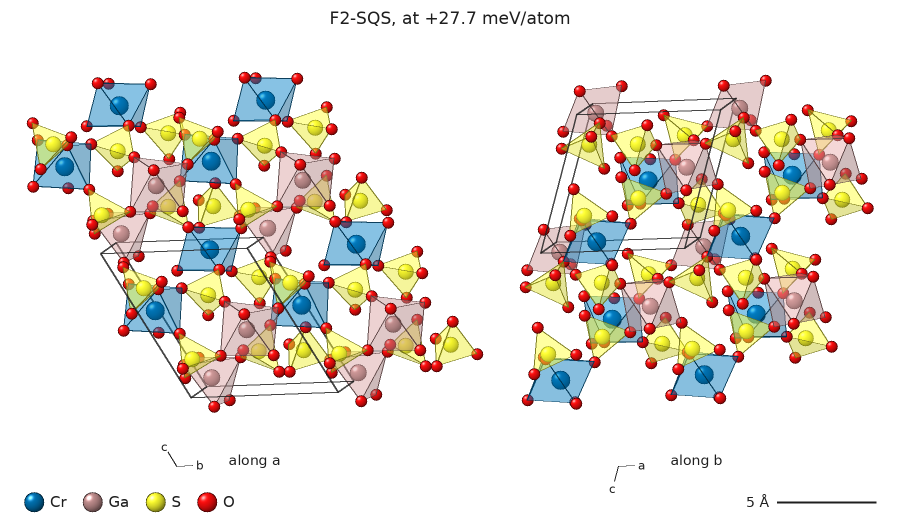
F2-SQS, at +27.7 meV/atom, seen along a (left) and along b (right), with its conventional cell outlined. Polyhedra are drawn round Cr, Ga and S.

## Framework F3

Framework F3 was taken from state S10. In its cell of 34 atoms, Cr and Ga share sites, which gives 6 arrangements. With the shared sites taken as alike it has space group R-3, and 6 symmetry operations map the cell on itself. Symmetry leaves 4 distinct ones, and all were relaxed.

At 300 K, kT = 0.02585 eV. For F3, the 4 largest terms g exp(−ΔE/kT), with ΔE in eV for the cell of 34 atoms above its lowest ordering, and g the number of arrangements that an ordering stands for:
2 × exp(−0.0168/0.02585) = 1.046
1 × exp(−0.0000/0.02585) = 1
2 × exp(−0.0464/0.02585) = 0.3326
1 × exp(−0.0547/0.02585) = 0.1207
Z = 2.499, so F = −kT ln Z = -0.0237 eV for the cell, or -0.70 meV/atom. The mean ΔE is 0.0158 eV, so S = ln Z + ⟨ΔE⟩/kT = 0.916 + 0.612 = 1.528 k for the cell, against ln 6 = 1.792 k for a random arrangement.

At 900 K, kT = 0.07756 eV. For F3, the 4 largest terms g exp(−ΔE/kT), with ΔE in eV for the cell of 34 atoms above its lowest ordering, and g the number of arrangements that an ordering stands for:
2 × exp(−0.0168/0.07756) = 1.611
2 × exp(−0.0464/0.07756) = 1.1
1 × exp(−0.0000/0.07756) = 1
1 × exp(−0.0547/0.07756) = 0.4941
Z = 4.205, so F = −kT ln Z = -0.1114 eV for the cell, or -3.28 meV/atom. The mean ΔE is 0.0250 eV, so S = ln Z + ⟨ΔE⟩/kT = 1.436 + 0.322 = 1.758 k for the cell, against ln 6 = 1.792 k for a random arrangement.

The lowest ordering of F3:
R-3; a 8.183, b 8.183, c 22.181, α 90.0, β 90.0, γ 120.0
Cr 3b 0.333 0.667 0.167
Cr 3a 0.000 0.000 0.000
Ga 6c 0.000 0.000 0.296
S 18f 0.618 0.652 0.264
O 18f 0.162 0.941 0.248
O 18f 0.136 0.476 0.319
O 18f 0.183 0.750 0.119
O 18f 0.975 0.809 0.059
Cr has 6 O at 1.96–1.98 Å; Ga has 6 O at 1.94–1.95 Å; S has 4 O at 1.46–1.48 Å.
Volume 12.61 Å³/atom. Energy +31.4 meV/atom.

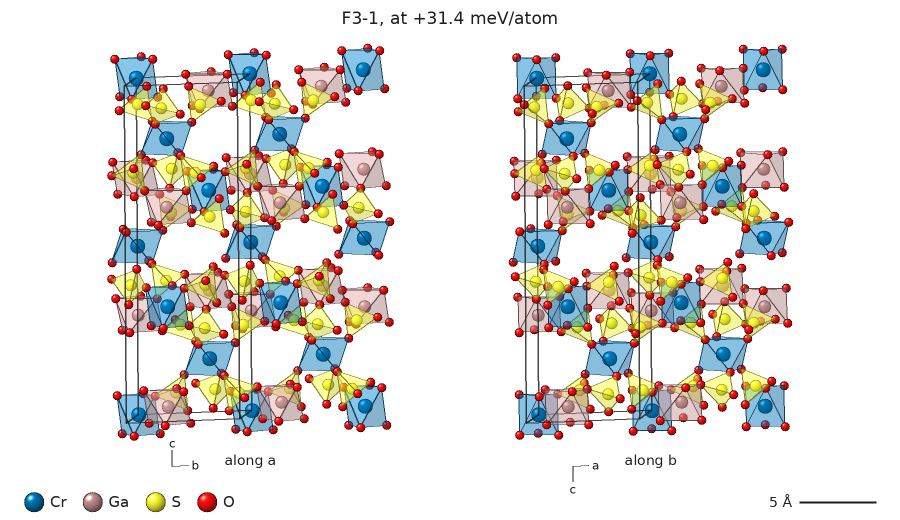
F3-1, at +31.4 meV/atom, seen along a (left) and along b (right), with its conventional cell outlined. Polyhedra are drawn round Cr, Ga and S.

The special quasirandom structure of F3, relaxed:
R3; a 8.201, b 8.201, c 22.021, α 90.0, β 90.0, γ 120.0
Cr 3a 0.667 0.333 0.334
Cr 3a 0.667 0.333 0.631
Ga 3a 0.000 0.000 0.500
Ga 3a 0.333 0.667 0.370
S 9b 0.985 0.284 0.403
S 9b 0.016 0.718 0.597
O 9b 0.275 0.830 0.419
O 9b 0.723 0.167 0.580
O 9b 0.807 0.799 0.347
O 9b 0.191 0.197 0.653
O 9b 0.085 0.854 0.547
O 9b 0.231 0.083 0.453
O 9b 0.146 0.647 0.608
O 9b 0.500 0.143 0.393
Cr has 6 O at 1.95–1.99 Å; Ga has 6 O at 1.95–1.96 Å; S has 4 O at 1.46–1.48 Å.
Volume 12.57 Å³/atom. Energy +32.8 meV/atom.

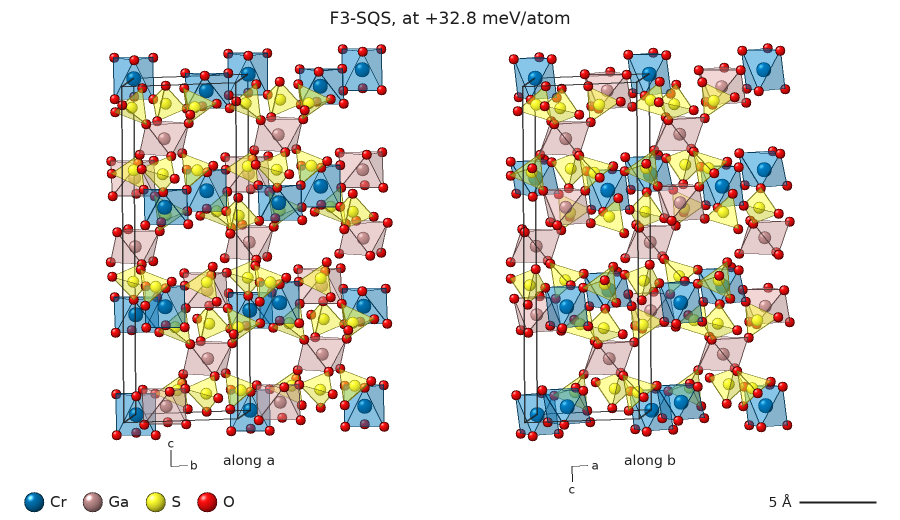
F3-SQS, at +32.8 meV/atom, seen along a (left) and along b (right), with its conventional cell outlined. Polyhedra are drawn round Cr, Ga and S.

## Competing phases

112 phases of these elements were relaxed in the same potential. They are known or predicted structures, some with an element swapped. The lowest mixture of them with the composition CrGaS3O12, by shares of the atoms, with formation energies in eV per atom:
0.5000 of Cr2S3O12 (R-3), -1.7405
The mixture's formation energy is -1.7257 and that of the lowest state of CrGaS3O12 is -1.7266 eV per atom, so the crystal lies 0.9 meV/atom below the mixture at 0 K, without zero-point energy. A competing phase that the list lacks would raise that height.

Other phases, with the space group that each started in, its formation energy in eV per atom and its height in meV per atom above that mixture's plane, which isn't unique, as the mixture has fewer phases than elements:
Ga2O3 (C2/m) -2.241, 0
S (Fddd) 0.000, 0
Cr2S3O12 (P21/c) -1.739, +1
S (P2/c) 0.002, +2
S (P21) 0.003, +3
S (P212121) 0.007, +7
Ga2O3 (Pna21) -2.224, +17
Ga2O3 (R-3c) -2.224, +17
CrGaO3 (C2/c) -2.263, +28
CrGa3O6 (Pc) -2.232, +34
Cr2O3 (R-3c) -2.282, +60
S8O (Pca21) -0.120, +101
Cr2O3 (Pbcn) -2.238, +104
Cr2O3 (Ia-3) -2.227, +114
Cr2O3 (R-3) -2.212, +130
Ga2S3 (Cc) -0.871, +178
Cr3O5 (C2/c) -2.140, +179
Ga2S3 (Imm2) -0.868, +181
SO2 (Aea2) -1.134, +190
SO2 (P212121) -1.128, +196
CrSO5 (Pnma) -1.626, +203
Ga2S3 (P61) -0.844, +204
CrGaS3 (Pnma) -0.891, +209
Cr4O7 (P-1) -2.086, +223
Ga7S10 (R32) -0.856, +224
Cr3GaS6 (P3m1) -0.894, +230
Cr5O9 (P-1) -2.057, +246
Cr4GaS8 (F-43m) -0.840, +246
CrS2 (R3m) -0.701, +258
Cr6O11 (P-1) -2.040, +260
Cr2S3 (R-3) -0.886, +263
Cr2S3 (P-31c) -0.885, +264
S4O9 (R-3) -1.109, +266
Cr7O13 (P-1) -2.028, +270
Cr2S3 (P-1) -0.873, +276
CrS2 (P-6m2) -0.680, +278
Cr3O4 (I41/amd) -2.083, +284
Cr5S8 (Cm) -0.821, +285
Cr5S8 (C2/m) -0.821, +285
CrS2 (P-3m1) -0.669, +289
Cr19S30 (P-1) -0.823, +291
Cr6O11 (P63/mmc) -2.005, +295
S2O5 (P21) -1.122, +297
S2O5 (P21/c) -1.122, +297
Cr5S8 (P-3m1) -0.794, +311
SO3 (P21/c) -1.173, +317
SO3 (P-421c) -1.170, +320
CrO2 (P42/mnm) -1.962, +321
CrO2 (Pnnm) -1.962, +321
CrO2 (P-421m) -1.962, +321
CrS2 (P-6m2) -0.637, +321
SO3 (Pna21) -1.167, +323
CrGa2S4 (P-3m1) -0.833, +326
Cr5GaS8 (F-43m) -0.868, +346
Cr3S4 (C2/m) -0.878, +354
Cr5GaS8 (Cm) -0.816, +397
Cr5GaS8 (C2/m) -0.815, +399
CrO2 (Pnma) -1.866, +417
Cr3S4 (P-3m1) -0.791, +441
Cr3S4 (P63/m) -0.784, +448
Cr3GaS5 (C2/m) -0.780, +469
GaO (Imm2) -1.835, +469
Cr5S6 (P-31c) -0.829, +478
GaS (R3m) -0.812, +499
GaS (P63/mmc) -0.811, +500
GaS (R-3m) -0.809, +502
CrSO2 (R-3m) -1.199, +513
Cr5O12 (Pbcn) -1.727, +521
CrSO6 (Cc) -1.323, +526
Cr2O5 (Pmmn) -1.669, +571
Cr2O5 (Cmcm) -1.647, +594
Cr8O21 (P-1) -1.620, +612
Cr2O5 (P-1) -1.615, +625
Cr3O8 (Pnnm) -1.572, +656
Cr3O8 (Pnnm) -1.572, +657
Cr3O8 (C2/m) -1.558, +670
Cr3O8 (C2/m) -1.517, +712
CrS (Fm-3m) -0.718, +719
CrS (P63/mmc) -0.718, +719
CrO3 (Ama2) -1.461, +748
CrO3 (C2/c) -1.456, +752
CrO3 (P-1) -1.417, +792
SO5 (P21/c) -0.735, +921
O2 (C2/m) 0.000, +1987
O2 (P41212) 0.000, +1987
CrGa4 (Im-3m) -0.151, +2521
CrGa3 (P42/mnm) -0.102, +2583
Cr4Ga11 (P-1) -0.068, +2621
Ga (Cmce) 0.000, +2622
CrGa2 (P4/mmm) -0.077, +2629
Ga (I4/mmm) 0.017, +2639
Ga (Cmcm) 0.020, +2642
Ga (Cmcm) 0.021, +2643
Cr3Ga4 (C2/m) -0.064, +2666
CrGa3 (I4/mmm) -0.016, +2669
CrGa (R-3m) -0.042, +2706
Cr2Ga (I4/mmm) -0.063, +2727
Cr3Ga (Pm-3n) -0.059, +2752
Cr6Ga5 (P63/mmc) 0.011, +2770
CrGa (P4/mmm) 0.068, +2816
Cr5Ga (Cmmm) 0.029, +2861
Cr (Im-3m) 0.000, +2874
Cr (Pm-3n) 0.131, +3006
Cr (Cmcm) 0.366, +3240

## The polymorphs against temperature

A polymorph is one ordered structure, or one framework with all its orderings, and states of nearly the same structure count as one. Its free energy is its static energy, with the free energy of its own orderings if it has any, plus harmonic vibrations, which for a framework are interpolated between those of up to three orderings. The symmetry copies of a framework's lowest ordering don't count as entropy in it, though some may remain where its symmetry wasn't found. Polymorphs don't mix: at each temperature the crystal takes the one of lowest free energy. The harmonic estimate flatters floppy frameworks, above all when hot, and knows nothing of melting. Orderings are worked out for only a few frameworks at most, so any other polymorph has no entropy of mixing, and its free energy is an upper bound.

The polymorphs in order of free energy at 300 K, with the space group (at a tolerance of its own, so it can differ from the other tables') and the volume in Å³/atom of the lowest state, and the energy in meV per atom above the products: static, and then the free energy at 100, 300, 600 and 900 K:
F1, R-3, 12.09: -0.9; -1.0, -1.7, -2.8, -4.0 (orderings of one framework)
F2, P1, 12.04: +26.8; +26.4, +25.6, +24.3, +23.0 (orderings of one framework)
S12, P1, 12.16: +31.3; +30.9, +30.5, +29.8, +29.1
F3, R-3, 12.61: +30.5; +30.7, +30.5, +30.0, +29.4 (orderings of one framework)
S13, P1, 12.54: +31.6; +31.5, +31.4, +31.4, +31.4
S20, P1, 11.86: +33.2; +32.9, +32.9, +32.8, +32.7
S23, P1, 12.03: +36.8; +36.1, +35.1, +33.5, +31.8
S24, P1, 12.47: +37.1; +36.6, +35.9, +34.8, +33.6
S27, P-1, 12.98: +38.5; +38.3, +38.1, +37.8, +37.5
S31, P1, 12.22: +38.9; +38.6, +38.5, +38.4, +38.2
S36, P-1, 11.94: +42.6; +42.6, +43.2, +44.1, +45.0
S52, R-3, 13.18: +45.6; +44.9, +43.5, +41.3, +39.0
S42, P1, 12.94: +44.0; +43.7, +43.7, +43.8, +43.8
S39, P1, 12.09: +43.5; +43.7, +44.4, +45.6, +46.8
S59, P1, 12.37: +47.1; +46.2, +45.0, +42.9, +40.9

Would CrGaS3O12 split into other compounds? At each temperature in K, its lowest polymorph, that polymorph's free energy in meV per atom above the products', so that it splits where this is positive, and the reaction:

The products are the lowest mixture of the competing phases at each temperature, as ordered harmonic solids or ideal gases at 1 bar. There are no liquids, so a temperature at which a gas appears is rough. They form no solid solutions, which flatters a hot crystal. Nothing here says how fast it would split.

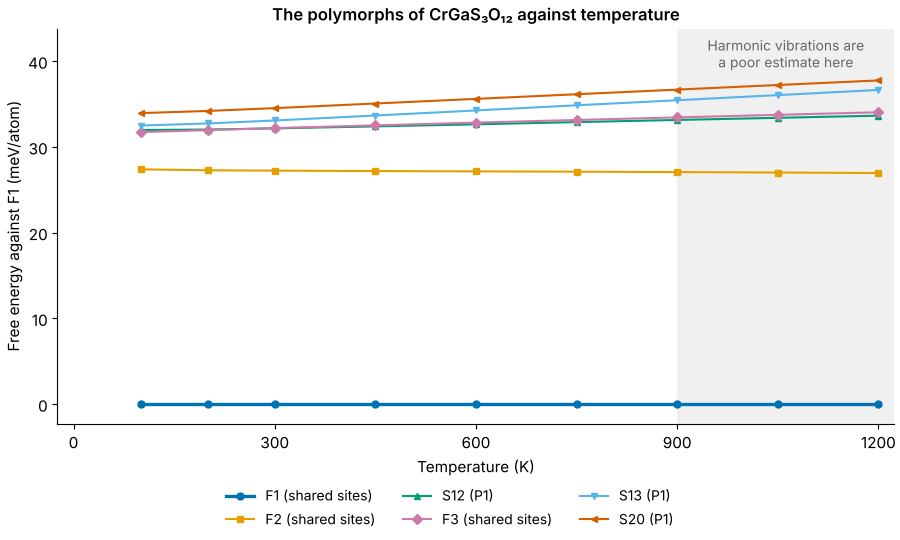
The free energies of the 6 polymorphs that come nearest to the lowest at some temperature up to 900 K, each with harmonic vibrations and any orderings of its own. The lowest is F1 from 100 to 900 K. The next is F2 at 300 K, 27.2 meV/atom higher, and F2 at 900 K, 27.1 meV/atom higher.

